# Isotope shifts of the vibrations: AlAg10B5Se6S8, polymorph F1

The nominal charges in AlAg10B5Se6S8 are Al +3, Ag +1, B +3, Se -2 and S -2.

## Ordering F1-1 (P1)

It stands for 94% of the polymorph at 300 K. Its modes are its own, so what follows isn't averaged with other orderings.

The modes are from r²SCAN+rVV10, in our DFT code.

Changing an isotope changes the masses and leaves the force constants alone, so the shifts show which atoms each line belongs to. The dynamical matrix was built again from the force constants that were calculated for the vibrations at Γ, with each of the elements below in turn given another mass, and modes were paired by the overlap of their eigenvectors. A star marks a pair whose squared overlap is under 0.7, where the new mass mixes neighbouring modes and the shift means little. The masses are physical constants.

| Element | Usual mass (amu) | Substituted mass (amu) |
| --- | --- | --- |
| B | 10.810 | 10.013 |
| S | 32.060 | 33.968 |
| Se | 78.971 | 81.917 |
| Ag | 107.868 | 108.905 |

| cm⁻¹ | Symmetry | B's share (%), and shift with ¹⁰B (cm⁻¹) | S's share (%), and shift with ³⁴S (cm⁻¹) | Se's share (%), and shift with ⁸²Se (cm⁻¹) | Ag's share (%), and shift with ¹⁰⁹Ag (cm⁻¹) |
| --- | --- | --- | --- | --- | --- |
| 17.6 | A | 0, 0.00 | 3, -0.02 | 7, -0.02 | 90, -0.08 |
| 23.0 | A | 0, 0.00 | 6, -0.04 | 9, -0.04 | 84, -0.09 |
| 27.7 | A | 1, 0.01 | 7, -0.05 | 11, -0.06 | 81, -0.11 |
| 31.7 | A | 0, 0.00 | 3, -0.03 | 7, -0.04 | 90, -0.14 |
| 32.5 | A | 0, 0.00 | 5, -0.04 | 6, -0.04 | 89, -0.14 |
| 36.0 | A | 0, 0.00 | 2, -0.02 | 20, -0.13 | 77, -0.13 |
| 37.7 | A | 0, 0.01 | 3, -0.03 | 7, -0.05 | 90, -0.16 |
| 42.2 | A | 1, 0.01 | 7, -0.09 | 10, -0.08 | 81, -0.16 |
| 43.5 | A | 0, 0.00 | 3, -0.03 | 8, -0.06 | 89, -0.18 |
| 44.8 | A | 1, 0.01 | 4, -0.05 | 15, -0.12 | 81, -0.17 |
| 46.0 | A | 1, 0.01 | 5, -0.06 | 15, -0.13 | 79, -0.17 |
| 50.8 | A | 1, 0.01 | 5, -0.07 | 12, -0.12 | 82, -0.20 |
| 54.0 | A | 0, 0.00 | 3, -0.05 | 9, -0.09 | 87, -0.22 |
| 55.4 | A | 1, 0.02 | 9, -0.15 | 15, -0.16 | 74, -0.20 |
| 55.9 | A | 0, 0.01 | 4, -0.06 | 14, -0.15 | 82, -0.22 |
| 58.9 | A | 1, 0.03 | 7, -0.13 | 15, -0.16 | 76, -0.21 |
| 61.3 | A | 1, 0.02 | 7, -0.13 | 12, -0.14 | 80, -0.23 |
| 62.9 | A | 1, 0.02 | 5, -0.09 | 20, -0.23 | 74, -0.22 |
| 66.1 | A | 0, 0.01 | 3, -0.07 | 12, -0.15 | 84, -0.26 |
| 69.0 | A | 1, 0.02 | 3, -0.06 | 19, -0.24 | 76, -0.25 |
| 72.6 | A | 0, 0.01 | 3, -0.07 | 10, -0.14 | 86, -0.30 |
| 76.9 | A | 1, 0.02 | 3, -0.07 | 23, -0.32 | 72, -0.27 |
| 81.1 | A | 1, 0.04 | 8, -0.21 | 23, -0.35 | 67, -0.26 |
| 83.3 | A | 3, 0.09 | 14, -0.34 | 26, -0.40 | 56, -0.22 |
| 89.6 | A | 1, 0.03 | 8, -0.23 | 48, -0.81 | 35, -0.15 |
| 91.2 | A | 1, 0.05 | 7, -0.20 | 22, -0.36 | 68, -0.30 |
| 96.6 | A | 1, 0.02 | 2, -0.07 | 15, -0.26 | 82, -0.38 |
| 100.7 | A | 3, 0.11 | 40, -1.38 | 18, -0.40 | 36, -0.18 |
| 102.2 | A | 2, 0.09 | 24, -0.50 | 33, -0.56 | 40, -0.19 |
| 109.5 | A | 7, 0.30 | 45, -1.42 | 14, -0.30 | 33, -0.17 |
| 111.6 | A | 3, 0.14 | 16, -0.54 | 47, -0.94 | 30, -0.16 |
| 115.3 | A | 2, 0.07 | 13, -0.38 | 28, -0.60 | 57, -0.31 |
| 127.0 | A | 3, 0.13 | 15, -0.76* | 62, -1.50 | 16, -0.10 |
| 127.3 | A | 3, 0.12 | 17, -0.51* | 53, -1.19 | 27, -0.16 |
| 129.6 | A | 4, 0.20 | 20, -0.73 | 46, -1.10 | 28, -0.17 |
| 135.9 | A | 3, 0.14 | 34, -1.46 | 35, -1.02* | 28, -0.18 |
| 136.4 | A | 3, 0.17 | 15, -0.58 | 51, -1.12* | 27, -0.17 |
| 142.2 | A | 4, 0.23 | 39, -1.65 | 36, -0.96 | 18, -0.12 |
| 146.4 | A | 2, 0.09 | 14, -0.70 | 46, -1.22 | 38, -0.27 |
| 151.7 | A | 5, 0.27 | 34, -1.39 | 30, -0.84 | 29, -0.21 |
| 154.7 | A | 4, 0.21 | 37, -1.61 | 39, -1.12 | 21, -0.15 |
| 160.5 | A | 1, 0.06 | 12, -0.66 | 62, -1.80 | 22, -0.17 |
| 163.7 | A | 3, 0.16 | 27, -1.29 | 48, -1.46 | 21, -0.17 |
| 165.6 | A | 1, 0.08 | 21, -0.91 | 53, -1.51 | 23, -0.18 |
| 171.3 | A | 4, 0.25 | 31, -1.50 | 38, -1.19 | 24, -0.19 |
| 177.5 | A | 3, 0.17 | 33, -1.73 | 36, -1.17 | 28, -0.24 |
| 180.2 | A | 1, 0.06 | 22, -1.30 | 43, -1.50 | 32, -0.27 |
| 182.1 | A | 1, 0.05 | 13, -0.62 | 53, -1.66 | 32, -0.28 |
| 189.7 | A | 1, 0.05 | 9, -0.62 | 65, -2.26 | 25, -0.22 |
| 194.9 | A | 2, 0.15 | 23, -1.40 | 47, -1.66 | 27, -0.26 |
| 199.2 | A | 6, 0.41 | 70, -3.99 | 19, -0.84* | 5, -0.05 |
| 200.0 | A | 5, 0.40 | 44, -2.32 | 38, -1.18* | 12, -0.11 |
| 212.7 | A | 4, 0.27 | 54, -3.12 | 30, -1.14 | 12, -0.13 |
| 216.0 | A | 11, 0.87 | 53, -3.19 | 30, -1.16 | 6, -0.06 |
| 221.7 | A | 4, 0.35 | 62, -3.84 | 28, -1.11 | 3, -0.03 |
| 234.4 | A | 7, 0.63 | 71, -4.68 | 20, -0.83 | 2, -0.02 |
| 236.6 | A | 7, 0.62 | 53, -3.54 | 29, -1.20 | 2, -0.03 |
| 245.6 | A | 3, 0.25 | 79, -5.55 | 14, -0.62 | 3, -0.04 |
| 255.1 | A | 3, 0.28 | 75, -5.47 | 15, -0.68 | 3, -0.04 |
| 265.5 | A | 9, 0.89 | 71, -5.37 | 14, -0.66 | 1, -0.02 |
| 276.4 | A | 10, 1.06 | 71, -5.71 | 11, -0.53 | 1, -0.02 |
| 285.0 | A | 11, 1.11 | 74, -5.97 | 6, -0.30 | 1, -0.01 |
| 316.7 | A | 9, 1.00 | 70, -6.61 | 7, -0.38 | 0, 0.00 |
| 326.8 | A | 9, 1.01 | 48, -5.52 | 9, -0.56 | 1, -0.01 |
| 333.2 | A | 7, 0.88 | 42, -3.60 | 11, -0.64 | 0, 0.00 |
| 338.5 | A | 3, 0.42 | 25, -1.64 | 13, -0.80 | 0, 0.00 |
| 349.8 | A | 77, 8.56* | 20, -2.54 | 2, -0.15 | 0, -0.01 |
| 358.1 | A | 26, 5.23* | 64, -6.18 | 7, -0.45 | 0, 0.00 |
| 374.2 | A | 27, 2.38 | 65, -7.42 | 3, -0.21 | 0, -0.01 |
| 378.4 | A | 17, 2.96 | 60, -6.66 | 7, -0.45 | 0, 0.00 |
| 401.8 | A | 48, 8.88 | 49, -5.04 | 1, -0.08 | 0, 0.00 |
| 404.8 | A | 17, 0.97 | 50, -6.14 | 4, -0.28 | 0, 0.00 |
| 407.4 | A | 54, 10.00 | 40, -4.00 | 4, -0.26 | 0, 0.00 |
| 454.6 | A | 13, 2.57 | 86, -10.98 | 0, -0.01 | 0, 0.00 |
| 481.5 | A | 4, 0.76 | 95, -12.98 | 0, -0.02 | 0, 0.00 |
| 590.8 | A | 89, 20.67 | 9, -1.39 | 2, -0.23 | 0, 0.00 |
| 619.6 | A | 84, 20.36 | 16, -2.73 | 0, -0.06 | 0, 0.00 |
| 633.1 | A | 85, 21.08 | 14, -2.61 | 0, -0.05 | 0, 0.00 |
| 637.1 | A | 85, 21.47 | 12, -2.09 | 2, -0.23 | 0, 0.00 |
| 686.6 | A | 84, 22.57 | 16, -3.08 | 0, -0.02 | 0, 0.00 |
| 721.5 | A | 85, 24.14 | 14, -2.92 | 0, -0.02 | 0, 0.00 |
| 724.9 | A | 84, 23.85 | 14, -2.89 | 2, -0.23 | 0, 0.00 |
| 804.0 | A | 84, 26.60 | 15, -3.48 | 0, -0.02 | 0, 0.00 |
| 860.5 | A | 84, 28.36 | 16, -3.82 | 0, 0.00 | 0, 0.00 |
| 866.8 | A | 82, 28.02 | 17, -4.24 | 0, -0.01 | 0, 0.00 |
| 932.6 | A | 85, 31.10 | 15, -3.87 | 0, 0.00 | 0, 0.00 |
| 944.2 | A | 85, 31.63 | 14, -3.83 | 0, 0.00 | 0, 0.00 |

For a small change of mass, or a mode that the element dominates, and unless the mode mixes with a near one of its own symmetry, a shift is close to ω[√(1 − s(1 − m/m′)) − 1], where m and m′ are the two masses and s is the element's share of the kinetic energy. That is exact for a diatomic molecule, and for any mode to first order in the change of mass. For the mode at 944 cm⁻¹ (A) with ¹⁰B that is 944.2 × [√(1 − 0.855 × -0.0796) − 1] = 31.60 cm⁻¹, against 31.63 from the whole matrix. The shifts are harmonic, and leave out the change of volume and the disorder of a mixture of isotopes.

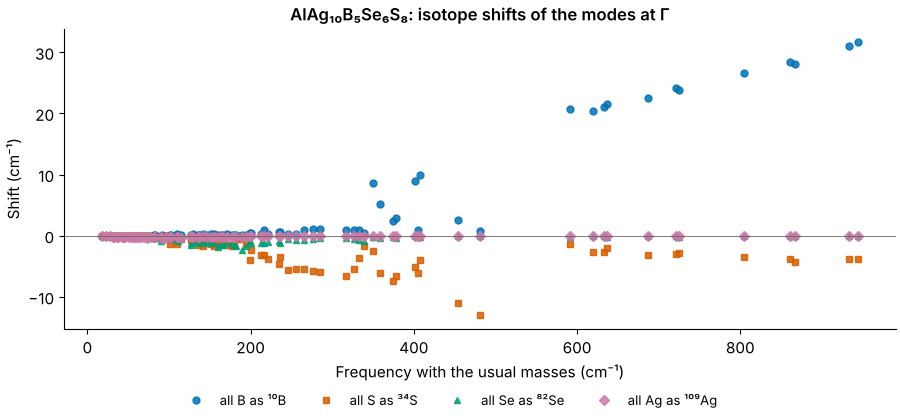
How far each real mode at Γ of ordering F1-1 (P1) moves when all atoms of one element are given another isotope's mass.
